# Growing a film: the amorphous limit and substrates: SrMnAg2I8, polymorph F2

The nominal charges in SrMnAg2I8 are Sr +2, Mn +4, Ag +1 and I -1.

Five copies of S1, of 96 atoms each, were melted in the learned potential at 1600 K, which is superheated and no melting point, and held there for 8 ps. Each liquid was relaxed as it stood, and also cooled from 1200 to 320 K at 27.5 K/ps and then relaxed.

To melt it, the crystal was expanded and heated in steps. The slowest element's mean square displacement in each step, as the median of the five, and then in each held liquid over its second half:
```
1200 K  2.07 Å²
1600 K  5.65 Å²
in the liquids: 8.3 10.2 9.7 10.5 7.4 Å²
```

Energies in meV/atom at 0 K. Strongest Bragg peak (S1 has 0.65; above 0.5 not counted as a glass). Share of the nominal anions bonded to another one.
```
melt  quench   E - E(S1)  V/V(S1)  Bragg peak  paired anions
   1  at once      +71.0     1.11        0.16           0.34
   2  at once      +77.1     1.12        0.16           0.36
   3  at once      +76.3     1.11        0.13           0.36
   4  at once      +68.4     1.14        0.18           0.33
   5  at once      +79.4     1.14        0.18           0.38
   1  cooled       +62.6     1.14        0.17           0.34
   2  cooled       +63.7     1.12        0.15           0.38
   3  cooled       +59.8     1.13        0.16           0.36
   4  cooled       +58.2     1.12        0.17           0.42
   5  cooled       +53.0     1.11        0.19           0.34
at once: 5 glasses, lowest +68.4, mean +74.4, standard deviation 4.6
cooled: 5 glasses, lowest +53.0, mean +59.5, standard deviation 4.2
```

The samples are small and were cooled in picoseconds, so a real amorphous film would lie lower, and the limit is an upper bound. The standard deviation is between melts, and leaves out the error of the potential. Only lattices were compared, with nothing calculated of the interface or of reactions at it. Matches in large cells often arise by chance.

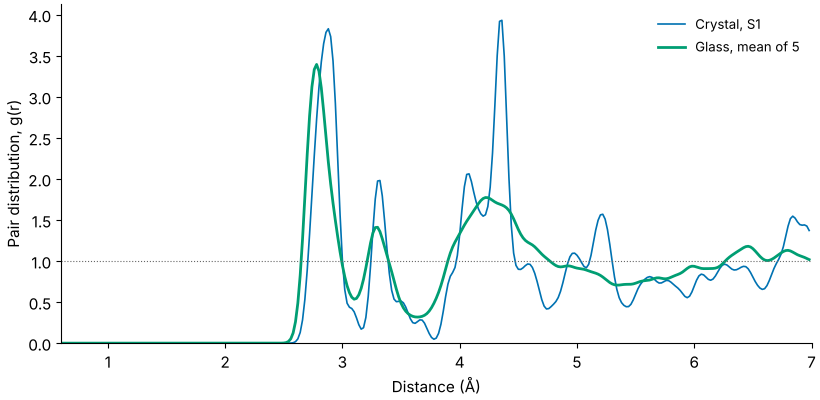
The pair distribution of all atoms in S1 and in the cooled glasses, broadened by 0.05 Å.

Each close polymorph's matches follow. Planes are indexed in the conventional cell on the first line, and a positive strain stretches the film.

```
F2: P1, a b c 4.417 11.147 17.660, angles 83.3 89.8 88.4, from DFT, at this ordering's positions with shared sites taken as one
substrate  face        film plane  cells, film:substrate  area (Å²)  film's strains (%)
KCl        (0 0 1)     (0 1 0)                       1:4       77.6  -0.05 -0.42
Cu         (1 1 1)     (0 1 0)                      1:14       76.9  -0.17 -1.29
BaF2       (0 0 1)     (0 1 0)                       1:4       76.0  -1.08 -1.45
MgO        (1 1 0)     (0 0 1)                       2:8       99.2  +1.21 -0.47
substrates that match: 4 of 29
```

```
S14: P1, a b c 4.429 17.550 22.456, angles 81.3 89.4 89.8, from DFT
substrate  face        film plane  cells, film:substrate  area (Å²)  film's strains (%)
KCl        (0 0 1)     (0 0 1)                       1:4       77.6  +0.44 -0.57
Cu         (1 1 1)     (0 0 1)                      1:14       76.9  +0.44 -1.56
BaF2       (0 0 1)     (0 0 1)                       1:4       76.0  -0.60 -1.60
substrates that match: 3 of 29
```

```
S11: P1, a b c 4.481 11.212 34.821, angles 98.6 90.2 90.6, from DFT
substrate  face        film plane  cells, film:substrate  area (Å²)  film's strains (%)
KCl        (0 0 1)     (0 0 1)                       2:5       97.0  -1.25 -2.20
MgO        (1 1 0)     (0 0 1)                       2:8       99.2  +1.09 -2.39
TiO2       (0 0 1)     (0 0 1)                       2:5      105.0  +2.73 +1.74
Cu         (1 1 1)     (0 0 1)                      2:18       98.8  +1.12 -2.74
BaF2       (1 1 1)     (0 0 1)                       2:6       98.8  +1.10 -2.76
substrates that match: 5 of 29
```

```
S15: P1, a b c 4.472 17.482 22.390, angles 81.2 89.0 89.9, from DFT
substrate  face        film plane  cells, film:substrate  area (Å²)  film's strains (%)
KCl        (0 0 1)     (0 0 1)                       1:4       77.6  +0.81 -1.48
Cu         (1 1 1)     (0 0 1)                      1:14       76.9  +0.82 -2.48
BaF2       (0 0 1)     (0 0 1)                       1:4       76.0  -0.24 -2.50
substrates that match: 3 of 29
```

```
S19: P2_1, a b c 11.292 4.489 17.367, angles 90.0 100.8 90.0, from DFT
substrate  face        film plane  cells, film:substrate  area (Å²)  film's strains (%)
KCl        (0 0 1)     (1 0 0)                       1:4       77.6  +1.47 -1.85
MgF2       (0 0 1)     (1 0 -1)                      1:4       84.5  +2.37 -2.53
CdTe       (0 0 1)     (1 0 -1)                      1:4       85.1  +2.76 -2.16
TiO2       (0 0 1)     (1 0 -1)                      1:4       84.0  +2.09 -2.79
Cu         (1 1 1)     (1 0 0)                      1:14       76.9  +1.49 -2.85
BaF2       (0 0 1)     (1 0 0)                       1:4       76.0  +0.42 -2.87
substrates that match: 7 of 29, the first 6 shown
```

```
F3: P1, a b c 4.439 17.596 22.474, angles 101.0 91.6 90.0, from DFT, at this ordering's positions with shared sites taken as one
substrate  face        film plane  cells, film:substrate  area (Å²)  film's strains (%)
KCl        (0 0 1)     (0 0 1)                       1:4       77.6  +0.15 -0.76
Cu         (1 1 1)     (0 0 1)                      1:14       76.9  +0.16 -1.76
BaF2       (0 0 1)     (0 0 1)                       1:4       76.0  -0.89 -1.79
substrates that match: 3 of 29
```

```
F1: P2_1, a b c 11.012 4.427 17.923, angles 90.0 98.9 90.0, from DFT, at this ordering's positions with shared sites taken as one
substrate  face        film plane  cells, film:substrate  area (Å²)  film's strains (%)
Cu         (1 1 1)     (1 0 0)                      1:14       76.9  -1.49 -1.67
KCl        (0 0 1)     (1 0 0)                       1:4       77.6  -0.48 -1.68
BaF2       (0 0 1)     (1 0 0)                       1:4       76.0  -1.51 -2.70
substrates that match: 3 of 29
```

```
S3: P1, a b c 4.411 11.035 18.155, angles 100.8 90.0 90.5, from DFT
substrate  face        film plane  cells, film:substrate  area (Å²)  film's strains (%)
BaF2       (1 1 0)     (0 1 0)                       1:3       80.6  +1.89 -1.17
Cu         (1 1 1)     (0 1 0)                      1:14       76.9  -1.14 -2.92
KCl        (0 0 1)     (0 1 0)                       1:4       77.6  -0.14 -2.93
MgO        (1 1 0)     (0 0 1)                       2:8       99.2  +2.74 -0.87
substrates that match: 4 of 29
```

```
S25: P1, a b c 4.418 11.222 18.076, angles 101.6 90.2 93.0, from DFT
substrate  face        film plane  cells, film:substrate  area (Å²)  film's strains (%)
BaF2       (1 1 0)     (0 1 0)                       1:3       80.6  +2.34 -1.33
KCl        (0 0 1)     (0 1 0)                       1:4       77.6  -0.28 -2.52
Cu         (1 1 1)     (0 1 0)                      1:14       76.9  -1.27 -2.52
MgO        (1 1 0)     (0 0 1)                       2:8       99.2  +0.66 -0.53
substrates that match: 4 of 29
```

```
S143: P1, a b c 4.422 11.118 17.969, angles 95.8 90.1 90.6, from DFT
substrate  face        film plane  cells, film:substrate  area (Å²)  film's strains (%)
Cu         (1 1 1)     (0 1 -1)                     1:16       87.8  +0.10 -1.48
KCl        (0 0 1)     (0 1 0)                       1:4       77.6  -0.35 -1.94
BaF2       (1 1 0)     (0 1 0)                       1:3       80.6  +2.94 -1.40
MgO        (1 1 0)     (0 0 1)                       2:8       99.2  +2.10 -1.22
substrates that match: 4 of 29
```

Those substrates' conventional cells, in Å, as relaxed in r²SCAN+rVV10:
```
KCl      Fm-3m     6.230 6.230 6.230
Cu       Fm-3m     3.561 3.561 3.561
BaF2     Fm-3m     6.166 6.166 6.166
MgO      Fm-3m     4.187 4.187 4.187
TiO2     P4_2/mnm  4.583 4.583 2.951
MgF2     P4_2/mnm  4.595 4.595 3.030
CdTe     F-43m     6.523 6.523 6.523
```
